# Core-level photoemission: Sr3Y13Al4, polymorph F1

Sr3Y13Al4 is treated as an alloy, with no charges.

A core electron's binding energy is the cost of taking it out, and has two parts. The first is the depth of its level in the ground state, which follows the electrostatic potential at the atom. The second is the energy that the other electrons gain as they screen the hole. The second's change between crystals can outweigh the first's, so both are calculated. What the hole adds to the depth is E(hole) − E(ground) + the level in that supercell + the images' correction, or in a metal less the Fermi level in place of that correction. Softer PAW files move the zero of all levels, so a supercell's level differs from that in the crystal's own cell.

The depths come from the crystal's own cell, in r²SCAN at a cutoff of 500 eV, on the structure that r²SCAN+rVV10 relaxed. They are repeated in LAK, a meta-GGA of another design, for an error bar. A level includes exchange and correlation, and feels the potential over its own shell, so its shifts differ from shell to shell, and from those of the electrostatic potential at the core. The holes are made one at a time in supercells, in the same functional at 450 eV with the atoms held, and with softer PAW files for the atoms that only screen. They are made on sites that are picked to differ in depth and in neighbours, and each other site takes the screening of the one that is most like it in both.

Every energy with a hole holds a constant of that atom's PAW file, so the sums below aren't binding energies, and only their differences between crystals or sites have meaning. Each crystal's energies are counted from its own valence top, or from its Fermi level if it has no gap. A spectrometer counts from the Fermi level, whose place in a gap depends on the sample, so a measurement would shift all of one insulator's lines together, and their spacings are the safer test. Spin–orbit partners, multiplets and satellites aren't calculated.

Ordering of polymorph F1: F1-1, C2/m, 20 atoms, standing for orderings with 95% of the polymorph's weight at 300 K. Taken as metals: Sr3Y13Al4, Y2Al, Y, Sr.

For reference, Y2Al, Y and Sr are relaxed in the same way and put through the same calculation. They made up the lowest mixture of competing phases at 0 K in the learned potential of the structure search. DFT may favour another mixture, so a sample that split could hold other phases, with other spectra.

## Sr3Y13Al4, polymorph F1, ordering F1-1

Within 0.02 Å its space group is C2/m, and its cell of 20 atoms has these vectors in Å, which fix x, y and z: a₁ = (0.0000, -3.8238, 0.0000); a₂ = (-6.2639, 1.9119, 0.0096); a₃ = (2.7547, 0.0000, -26.5143). Each atom's number in VASP's tables for this cell (a supercell has its own), its site and its fractional coordinates are:

```
  1 Al1   0.89117 0.78234 0.41111
  2 Al1   0.10883 0.21765 0.58889
  3 Al2   0.32567 0.65135 0.76575
  4 Al2   0.67432 0.34865 0.23425
  5 Sr1   0.22145 0.44290 0.92519
  6 Sr2   0.50000 0.00000 0.00000
  7 Sr1   0.77855 0.55710 0.07481
  8 Y1    0.55874 0.11748 0.37227
  9 Y2    0.50000 0.00000 0.50000
 10 Y3    0.22338 0.44676 0.44912
 11 Y3    0.77662 0.55324 0.55087
 12 Y4    0.71766 0.43532 0.67797
 13 Y1    0.44126 0.88251 0.62773
 14 Y5    0.99731 0.99462 0.72987
 15 Y6    0.93482 0.86965 0.85230
 16 Y7    0.65957 0.31915 0.80677
 17 Y6    0.06517 0.13035 0.14770
 18 Y7    0.34042 0.68085 0.19323
 19 Y5    0.00269 0.00538 0.27013
 20 Y4    0.28234 0.56468 0.32203
```

| Site | Atoms in the cell | Neighbours (within 1.2 times either atom's nearest, as they are or scaled by covalent radii, with no atom but hydrogen between; a cation among anions lists only those) |
| --- | --- | --- |
| Al1 | 2 | 8 Y at 3.09–3.24 Å |
| Al2 | 2 | 8 Y at 3.10–3.21 Å |
| Sr1 | 2 | 5 Y at 3.70–3.96 Å; 5 Sr at 3.82–4.06 Å; 2 Sr at 4.41 Å |
| Sr2 | 1 | 8 Sr at 3.82–4.06 Å; 4 Y at 4.38 Å |
| Y1 | 2 | 2 Al at 3.10 Å; 10 Y at 3.34–3.82 Å |
| Y2 | 1 | 4 Al at 3.23 Å; 10 Y at 3.56–3.82 Å |
| Y3 | 2 | 2 Al at 3.09 Å; 10 Y at 3.33–3.82 Å |
| Y4 | 2 | 4 Al at 3.21–3.24 Å; 10 Y at 3.54–3.82 Å |
| Y5 | 2 | 2 Al at 3.10 Å; 10 Y at 3.33–3.82 Å |
| Y6 | 2 | 2 Al at 3.19 Å; 6 Y at 3.44–3.82 Å; 3 Sr at 3.90–3.96 Å; 2 Sr at 4.38 Å |
| Y7 | 2 | 2 Al at 3.11 Å; 8 Y at 3.33–3.82 Å; 2 Sr at 3.70 Å |

The ground state in r²SCAN, on a 9×6×2 mesh, where the Fermi level is at 3.3882 eV. Its core levels, by atom, are:

```
       N       E                     dE             d eps       ncg     rms          rms(c)
DAV:  44    -0.352973438864E+03   -0.20887E-06   -0.26348E-05 11768   0.139E-02
   1 F= -.35297344E+03 E0= -.35291924E+03  d E =-.108398E+00

the core state eigenenergies are
   1-  1s  -1526.6776  2s   -106.5727  2p    -67.5155
   2-  1s  -1526.6776  2s   -106.5727  2p    -67.5155
   3-  1s  -1526.6808  2s   -106.5769  2p    -67.5197
   4-  1s  -1526.6808  2s   -106.5769  2p    -67.5197
   5-  1s -16012.3961  2s  -2179.2708  2p  -1940.4689  3s   -338.7449  3p   -260.3965
       3d   -130.6525
   6-  1s -16012.8523  2s  -2179.7277  2p  -1940.9261  3s   -339.1920  3p   -260.8436
       3d   -131.0999
   7-  1s -16012.3961  2s  -2179.2708  2p  -1940.4689  3s   -338.7449  3p   -260.3965
       3d   -130.6525
   8-  1s -16944.4999  2s  -2333.4490  2p  -2081.5809  3s   -374.0744  3p   -291.0802
       3d   -154.0550
   9-  1s -16944.8079  2s  -2333.7733  2p  -2081.9047  3s   -374.3819  3p   -291.3877
       3d   -154.3645
  10-  1s -16944.4704  2s  -2333.4202  2p  -2081.5519  3s   -374.0488  3p   -291.0547
       3d   -154.0293
  11-  1s -16944.4705  2s  -2333.4203  2p  -2081.5520  3s   -374.0489  3p   -291.0547
       3d   -154.0293
  12-  1s -16944.7989  2s  -2333.7631  2p  -2081.8947  3s   -374.3696  3p   -291.3754
       3d   -154.3522
  13-  1s -16944.4998  2s  -2333.4490  2p  -2081.5808  3s   -374.0744  3p   -291.0802
       3d   -154.0550
  14-  1s -16944.4312  2s  -2333.3779  2p  -2081.5100  3s   -374.0035  3p   -291.0093
       3d   -153.9839
  15-  1s -16945.2365  2s  -2334.1890  2p  -2082.3220  3s   -374.7827  3p   -291.7882
       3d   -154.7648
  16-  1s -16944.6621  2s  -2333.6082  2p  -2081.7407  3s   -374.2239  3p   -291.2296
       3d   -154.2046
  17-  1s -16945.2365  2s  -2334.1890  2p  -2082.3220  3s   -374.7827  3p   -291.7882
       3d   -154.7648
  18-  1s -16944.6621  2s  -2333.6082  2p  -2081.7407  3s   -374.2239  3p   -291.2296
       3d   -154.2046
  19-  1s -16944.4312  2s  -2333.3779  2p  -2081.5099  3s   -374.0035  3p   -291.0093
       3d   -153.9839
  20-  1s -16944.7989  2s  -2333.7631  2p  -2081.8947  3s   -374.3696  3p   -291.3754
       3d   -154.3522
```

The ground state in LAK, on a 9×6×2 mesh, where the Fermi level is at 3.5137 eV. Its core levels, by atom, are:

```
       N       E                     dE             d eps       ncg     rms          rms(c)
DAV:  82     0.244159774100E+03   -0.18885E-05   -0.54586E-07  7032   0.288E-03
   1 F= 0.24415977E+03 E0= 0.24420916E+03  d E =-.987814E-01

the core state eigenenergies are
   1-  1s  -1528.9625  2s   -108.4046  2p    -68.9459
   2-  1s  -1528.9625  2s   -108.4046  2p    -68.9459
   3-  1s  -1528.9745  2s   -108.4170  2p    -68.9585
   4-  1s  -1528.9745  2s   -108.4170  2p    -68.9585
   5-  1s -16028.7198  2s  -2187.7281  2p  -1949.8353  3s   -342.5980  3p   -264.0364
       3d   -133.8050
   6-  1s -16029.1382  2s  -2188.1475  2p  -1950.2551  3s   -343.0095  3p   -264.4479
       3d   -134.2170
   7-  1s -16028.7198  2s  -2187.7281  2p  -1949.8353  3s   -342.5980  3p   -264.0364
       3d   -133.8050
   8-  1s -16961.2787  2s  -2342.1846  2p  -2091.2541  3s   -378.0289  3p   -294.8432
       3d   -157.3932
   9-  1s -16961.6380  2s  -2342.5483  2p  -2091.6194  3s   -378.3608  3p   -295.1749
       3d   -157.7267
  10-  1s -16961.2614  2s  -2342.1676  2p  -2091.2370  3s   -378.0142  3p   -294.8285
       3d   -157.3784
  11-  1s -16961.2614  2s  -2342.1676  2p  -2091.2370  3s   -378.0143  3p   -294.8285
       3d   -157.3784
  12-  1s -16961.6134  2s  -2342.5243  2p  -2091.5953  3s   -378.3379  3p   -295.1521
       3d   -157.7039
  13-  1s -16961.2787  2s  -2342.1846  2p  -2091.2540  3s   -378.0289  3p   -294.8432
       3d   -157.3932
  14-  1s -16961.1806  2s  -2342.0866  2p  -2091.1558  3s   -377.9348  3p   -294.7490
       3d   -157.2988
  15-  1s -16962.0021  2s  -2342.9063  2p  -2091.9780  3s   -378.7137  3p   -295.5278
       3d   -158.0794
  16-  1s -16961.4334  2s  -2342.3345  2p  -2091.4048  3s   -378.1668  3p   -294.9809
       3d   -157.5311
  17-  1s -16962.0021  2s  -2342.9063  2p  -2091.9779  3s   -378.7137  3p   -295.5278
       3d   -158.0794
  18-  1s -16961.4334  2s  -2342.3345  2p  -2091.4048  3s   -378.1668  3p   -294.9809
       3d   -157.5311
  19-  1s -16961.1806  2s  -2342.0866  2p  -2091.1558  3s   -377.9347  3p   -294.7490
       3d   -157.2988
  20-  1s -16961.6134  2s  -2342.5243  2p  -2091.5953  3s   -378.3379  3p   -295.1521
       3d   -157.7039
```

A level's depth is the Fermi level less its own energy:

| Site | Shell | Depth in r²SCAN (eV) | Depth in LAK (eV) |
| --- | --- | --- | --- |
| Al1 | 2p | 70.904 | 72.460 |
| Al2 | 2p | 70.908 | 72.472 |
| Sr1 | 3d | 134.041 | 137.319 |
| Sr2 | 3d | 134.488 | 137.731 |
| Y1 | 3d | 157.443 | 160.907 |
| Y2 | 3d | 157.753 | 161.240 |
| Y3 | 3d | 157.417 | 160.892 |
| Y4 | 3d | 157.740 | 161.218 |
| Y5 | 3d | 157.372 | 160.812 |
| Y6 | 3d | 158.153 | 161.593 |
| Y7 | 3d | 157.593 | 161.045 |

Its holes are made in a supercell of 100 atoms, in which a hole's images lie at least 11.4 Å away. It has no gap, so the electron stays in the cell, at the Fermi level.

A hole in Al1's 2p shell, on a 3×3×2 mesh. The settings with the hole are below, and then the last cycles without it and with it.

```
ENCUT = 450
LREAL = Auto
NBANDS = 508
ISMEAR = 0
SIGMA = 0.1
METAGGA = R2SCAN
ICORELEVEL = 2
CLNT = 1
CLN = 2
CLL = 1
CLZ = 1
NELECT = 926.0

       N       E                     dE             d eps       ncg     rms          rms(c)
DAV:  34    -0.169436081657E+04    0.38029E-03   -0.85902E-04 10944   0.523E-02    0.429E-01
DAV:  35    -0.169436076006E+04    0.56518E-04   -0.40372E-04  8240   0.278E-02
   1 F= -.16943608E+04 E0= -.16941033E+04  d E =-.514971E+00
the core state eigenenergies are
   1-  1s  -1526.7924  2s   -106.6869  2p    -67.6297

       N       E                     dE             d eps       ncg     rms          rms(c)
DAV:  11    -0.169715782184E+04   -0.11299E-03   -0.60703E-04 10184   0.349E-02    0.946E-02
DAV:  12    -0.169715784291E+04   -0.21073E-04   -0.24572E-04  7616   0.204E-02
   1 F= -.16971578E+04 E0= -.16969013E+04  d E =-.513168E+00
```

VASP's list of core levels for the supercell without the hole has it at -67.6297 eV, and that run has its Fermi level at 3.2653 eV. So the hole adds (-1696.901) − (-1694.103) + (-67.630) − (3.265) = -73.693 eV to the level's depth.

The hole in Sr1 gave nothing, since the electrons didn't settle.

A hole in Sr2's 3d shell, on a 3×3×2 mesh. The settings with the hole are below, and then the last cycles without it and with it.

```
ENCUT = 450
LREAL = Auto
NBANDS = 508
ISMEAR = 0
SIGMA = 0.1
METAGGA = R2SCAN
ICORELEVEL = 2
CLNT = 2
CLN = 3
CLL = 2
CLZ = 1
NELECT = 926.0

       N       E                     dE             d eps       ncg     rms          rms(c)
DAV:  24    -0.169908065170E+04    0.32240E-03   -0.18956E-03 11856   0.604E-02    0.508E-01
DAV:  25    -0.169908074803E+04   -0.96328E-04   -0.90923E-04 10328   0.465E-02
   1 F= -.16990807E+04 E0= -.16988233E+04  d E =-.514989E+00
the core state eigenenergies are
  21-  1s -16012.9486  2s  -2179.8238  2p  -1941.0222  3s   -339.2884  3p   -260.9400
       3d   -131.1963

       N       E                     dE             d eps       ncg     rms          rms(c)
DAV:  12    -0.182019487738E+04   -0.37044E-03   -0.42517E-03 11136   0.712E-02    0.648E-01
DAV:  13    -0.182019491736E+04   -0.39974E-04   -0.67347E-04  9432   0.320E-02
   1 F= -.18201949E+04 E0= -.18199338E+04  d E =-.522224E+00
```

VASP's list of core levels for the supercell without the hole has it at -131.1963 eV, and that run has its Fermi level at 3.2882 eV. So the hole adds (-1819.934) − (-1698.823) + (-131.196) − (3.288) = -255.595 eV to the level's depth.

A hole in Y6's 3d shell, on a 3×3×2 mesh. The settings with the hole are below, and then the last cycles without it and with it.

```
ENCUT = 450
LREAL = Auto
NBANDS = 508
ISMEAR = 0
SIGMA = 0.1
METAGGA = R2SCAN
ICORELEVEL = 2
CLNT = 3
CLN = 3
CLL = 2
CLZ = 1
NELECT = 926.0

       N       E                     dE             d eps       ncg     rms          rms(c)
DAV:  24    -0.169436900245E+04   -0.13165E-03   -0.16115E-03 12032   0.498E-02    0.284E-01
DAV:  25    -0.169436896693E+04    0.35518E-04   -0.77296E-04 10288   0.398E-02
   1 F= -.16943690E+04 E0= -.16941114E+04  d E =-.515089E+00
the core state eigenenergies are
  36-  1s -16945.3557  2s  -2334.3077  2p  -2082.4407  3s   -374.9007  3p   -291.9063
       3d   -154.8829

       N       E                     dE             d eps       ncg     rms          rms(c)
DAV:  14    -0.183913445034E+04    0.50971E-03   -0.23344E-03 11368   0.444E-02    0.235E-01
DAV:  15    -0.183913439785E+04    0.52486E-04   -0.33611E-04  8672   0.223E-02
   1 F= -.18391344E+04 E0= -.18388773E+04  d E =-.514149E+00
```

VASP's list of core levels for the supercell without the hole has it at -154.8829 eV, and that run has its Fermi level at 3.2716 eV. So the hole adds (-1838.877) − (-1694.111) + (-154.883) − (3.272) = -302.920 eV to the level's depth.

The hole in Y7 gave nothing, since the electrons didn't settle.

A site of Y has no hole and is too unlike any that has, so Y's line isn't given.

| Site | Depth (eV) | Hole taken from | What it adds (eV) | Sum (eV) |
| --- | --- | --- | --- | --- |
| Al1 | 70.904 | Al1 | -73.693 | -2.789 |
| Al2 | 70.908 | Al1 | -73.693 | -2.785 |
| Sr1 | 134.041 | Sr2 | -255.595 | -121.554 |
| Sr2 | 134.488 | Sr2 | -255.595 | -121.107 |

## Y2Al, a competing phase

Within 0.02 Å its space group is Pnma, and its cell of 12 atoms has these vectors in Å, which fix x, y and z: a₁ = (0.0000, -5.0913, 0.0000); a₂ = (-6.5892, 0.0000, 0.0000); a₃ = (0.0000, 0.0000, -9.4837). Each atom's number in VASP's tables for this cell (a supercell has its own), its site and its fractional coordinates are:

```
  1 Al1   0.25000 0.29047 0.60555
  2 Al1   0.75000 0.70953 0.39445
  3 Al1   0.25000 0.79047 0.89445
  4 Al1   0.75000 0.20953 0.10555
  5 Y1    0.25000 0.81375 0.57207
  6 Y1    0.75000 0.18625 0.42793
  7 Y1    0.25000 0.31375 0.92793
  8 Y1    0.75000 0.68625 0.07207
  9 Y2    0.25000 0.97066 0.20676
 10 Y2    0.75000 0.02933 0.79324
 11 Y2    0.25000 0.47067 0.29324
 12 Y2    0.75000 0.52934 0.70676
```

| Site | Atoms in the cell | Neighbours (within 1.2 times either atom's nearest, as they are or scaled by covalent radii, with no atom but hydrogen between; a cation among anions lists only those) |
| --- | --- | --- |
| Al1 | 4 | 10 Y at 3.06–3.55 Å |
| Y1 | 4 | 5 Al at 3.06–3.46 Å; 8 Y at 3.41–3.79 Å |
| Y2 | 4 | 3 Al at 3.14–3.19 Å; 8 Y at 3.40–3.62 Å; 2 Al at 3.55 Å |

The ground state in r²SCAN, on a 7×5×4 mesh, where the Fermi level is at 3.9393 eV. Its core levels, by atom, are:

```
       N       E                     dE             d eps       ncg     rms          rms(c)
DAV:  10    -0.193448663371E+03    0.15332E-07   -0.59026E-07  2752   0.375E-03
   1 F= -.19344866E+03 E0= -.19342793E+03  d E =-.414641E-01

the core state eigenenergies are
   1-  1s  -1525.9324  2s   -105.8617  2p    -66.8025
   2-  1s  -1525.9324  2s   -105.8617  2p    -66.8025
   3-  1s  -1525.9324  2s   -105.8617  2p    -66.8025
   4-  1s  -1525.9324  2s   -105.8617  2p    -66.8025
   5-  1s -16944.1868  2s  -2333.1435  2p  -2081.2749  3s   -373.7652  3p   -290.7710
       3d   -153.7465
   6-  1s -16944.1868  2s  -2333.1435  2p  -2081.2749  3s   -373.7652  3p   -290.7710
       3d   -153.7465
   7-  1s -16944.1868  2s  -2333.1435  2p  -2081.2749  3s   -373.7652  3p   -290.7710
       3d   -153.7465
   8-  1s -16944.1868  2s  -2333.1435  2p  -2081.2749  3s   -373.7652  3p   -290.7710
       3d   -153.7465
   9-  1s -16944.0425  2s  -2332.9954  2p  -2081.1269  3s   -373.6228  3p   -290.6286
       3d   -153.6035
  10-  1s -16944.0425  2s  -2332.9954  2p  -2081.1269  3s   -373.6228  3p   -290.6286
       3d   -153.6035
  11-  1s -16944.0425  2s  -2332.9954  2p  -2081.1269  3s   -373.6228  3p   -290.6286
       3d   -153.6035
  12-  1s -16944.0425  2s  -2332.9954  2p  -2081.1269  3s   -373.6228  3p   -290.6286
       3d   -153.6035
```

The ground state in LAK, on a 7×5×4 mesh, where the Fermi level is at 4.1176 eV. Its core levels, by atom, are:

```
       N       E                     dE             d eps       ncg     rms          rms(c)
DAV:  14     0.115576832680E+03   -0.15864E-06   -0.11801E-07  2721   0.135E-03
   1 F= 0.11557683E+03 E0= 0.11559634E+03  d E =-.390191E-01

the core state eigenenergies are
   1-  1s  -1528.1595  2s   -107.6369  2p    -68.1767
   2-  1s  -1528.1595  2s   -107.6369  2p    -68.1767
   3-  1s  -1528.1595  2s   -107.6369  2p    -68.1767
   4-  1s  -1528.1595  2s   -107.6369  2p    -68.1767
   5-  1s -16960.9878  2s  -2341.8943  2p  -2090.9645  3s   -377.7258  3p   -294.5400
       3d   -157.0906
   6-  1s -16960.9878  2s  -2341.8943  2p  -2090.9645  3s   -377.7258  3p   -294.5400
       3d   -157.0906
   7-  1s -16960.9878  2s  -2341.8943  2p  -2090.9645  3s   -377.7258  3p   -294.5400
       3d   -157.0906
   8-  1s -16960.9878  2s  -2341.8943  2p  -2090.9645  3s   -377.7258  3p   -294.5400
       3d   -157.0906
   9-  1s -16960.7998  2s  -2341.7059  2p  -2090.7754  3s   -377.5478  3p   -294.3620
       3d   -156.9121
  10-  1s -16960.7998  2s  -2341.7059  2p  -2090.7754  3s   -377.5478  3p   -294.3620
       3d   -156.9121
  11-  1s -16960.7998  2s  -2341.7059  2p  -2090.7754  3s   -377.5478  3p   -294.3620
       3d   -156.9121
  12-  1s -16960.7998  2s  -2341.7059  2p  -2090.7754  3s   -377.5478  3p   -294.3620
       3d   -156.9121
```

A level's depth is the Fermi level less its own energy:

| Site | Shell | Depth in r²SCAN (eV) | Depth in LAK (eV) |
| --- | --- | --- | --- |
| Al1 | 2p | 70.742 | 72.294 |
| Y1 | 3d | 157.686 | 161.208 |
| Y2 | 3d | 157.543 | 161.030 |

Its holes are made in a supercell of 48 atoms, in which a hole's images lie at least 11.5 Å away. It has no gap, so the electron stays in the cell, at the Fermi level.

A hole in Al1's 2p shell, on a 4×4×3 mesh. The settings with the hole are below, and then the last cycles without it and with it.

```
ENCUT = 450
LREAL = Auto
NBANDS = 222
ISMEAR = 0
SIGMA = 0.1
METAGGA = R2SCAN
ICORELEVEL = 2
CLNT = 1
CLN = 2
CLL = 1
CLZ = 1
NELECT = 401.0

       N       E                     dE             d eps       ncg     rms          rms(c)
DAV:   6    -0.773894860365E+03   -0.59013E-03   -0.39930E-03 15088   0.107E-01    0.257E-01
DAV:   7    -0.773894822967E+03    0.37398E-04   -0.33593E-04 10624   0.448E-02
   1 F= -.77389482E+03 E0= -.77380761E+03  d E =-.174433E+00
the core state eigenenergies are
   1-  1s  -1525.6921  2s   -105.6193  2p    -66.5601

       N       E                     dE             d eps       ncg     rms          rms(c)
DAV:  10    -0.776779882075E+03   -0.73573E-06   -0.73490E-04 12536   0.500E-02    0.867E-02
DAV:  11    -0.776779894394E+03   -0.12320E-04   -0.16355E-04  9624   0.277E-02
   1 F= -.77677989E+03 E0= -.77668749E+03  d E =-.184817E+00
```

VASP's list of core levels for the supercell without the hole has it at -66.5601 eV, and that run has its Fermi level at 4.1905 eV. So the hole adds (-776.687) − (-773.808) + (-66.560) − (4.190) = -73.630 eV to the level's depth.

A hole in Y2's 3d shell, on a 4×4×3 mesh. The settings with the hole are below, and then the last cycles without it and with it.

```
ENCUT = 450
LREAL = Auto
NBANDS = 222
ISMEAR = 0
SIGMA = 0.1
METAGGA = R2SCAN
ICORELEVEL = 2
CLNT = 2
CLN = 3
CLL = 2
CLZ = 1
NELECT = 401.0

       N       E                     dE             d eps       ncg     rms          rms(c)
DAV:   6    -0.773902690114E+03   -0.30502E-03   -0.19176E-03 15176   0.785E-02    0.180E-01
DAV:   7    -0.773902688353E+03    0.17610E-05   -0.11521E-04  8472   0.302E-02
   1 F= -.77390269E+03 E0= -.77381548E+03  d E =-.174425E+00
the core state eigenenergies are
  17-  1s -16943.7823  2s  -2332.7344  2p  -2080.8659  3s   -373.3603  3p   -290.3661
       3d   -153.3411

       N       E                     dE             d eps       ncg     rms          rms(c)
DAV:  14    -0.919232611444E+03   -0.65931E-04   -0.17438E-04 10520   0.233E-02    0.122E-01
DAV:  15    -0.919232611175E+03    0.26957E-06   -0.82995E-05  7992   0.160E-02
   1 F= -.91923261E+03 E0= -.91913997E+03  d E =-.185274E+00
```

VASP's list of core levels for the supercell without the hole has it at -153.3411 eV, and that run has its Fermi level at 4.2069 eV. So the hole adds (-919.140) − (-773.815) + (-153.341) − (4.207) = -302.872 eV to the level's depth.

| Site | Depth (eV) | Hole taken from | What it adds (eV) | Sum (eV) |
| --- | --- | --- | --- | --- |
| Al1 | 70.742 | Al1 | -73.630 | -2.889 |
| Y1 | 157.686 | Y2 | -302.872 | -145.187 |
| Y2 | 157.543 | Y2 | -302.872 | -145.330 |

## Y, a competing phase

Within 0.02 Å its space group is P63/mmc, and its cell of 2 atoms has these vectors in Å, which fix x, y and z: a₁ = (3.6736, 0.0000, 0.0000); a₂ = (-1.8368, 3.1814, 0.0000); a₃ = (0.0000, 0.0000, 5.6671). Each atom's number in VASP's tables for this cell (a supercell has its own), its site and its fractional coordinates are:

```
  1 Y1    0.33333 0.66667 0.25000
  2 Y1    0.66667 0.33333 0.75000
```

| Site | Atoms in the cell | Neighbours (within 1.2 times either atom's nearest, as they are or scaled by covalent radii, with no atom but hydrogen between; a cation among anions lists only those) |
| --- | --- | --- |
| Y1 | 2 | 12 Y at 3.54–3.67 Å |

The ground state in r²SCAN, on a 10×10×6 mesh, where the Fermi level is at 2.9790 eV. Its core levels, by atom, are:

```
       N       E                     dE             d eps       ncg     rms          rms(c)
DAV:   7    -0.405521656963E+02   -0.25109E-06   -0.11875E-06  3240   0.667E-03
   1 F= -.40552166E+02 E0= -.40544307E+02  d E =-.157166E-01

the core state eigenenergies are
   1-  1s -16945.0385  2s  -2333.9894  2p  -2082.1218  3s   -374.6018  3p   -291.6076
       3d   -154.5831
   2-  1s -16945.0386  2s  -2333.9895  2p  -2082.1219  3s   -374.6019  3p   -291.6076
       3d   -154.5832
```

The ground state in LAK, on a 10×10×6 mesh, where the Fermi level is at 3.1189 eV. Its core levels, by atom, are:

```
       N       E                     dE             d eps       ncg     rms          rms(c)
DAV:  19     0.328201586047E+02    0.94987E-07   -0.11351E-09  1480   0.178E-04
   1 F= 0.32820159E+02 E0= 0.32828587E+02  d E =-.168562E-01

the core state eigenenergies are
   1-  1s -16961.7709  2s  -2342.6753  2p  -2091.7458  3s   -378.5038  3p   -295.3181
       3d   -157.8687
   2-  1s -16961.7709  2s  -2342.6754  2p  -2091.7459  3s   -378.5039  3p   -295.3181
       3d   -157.8687
```

A level's depth is the Fermi level less its own energy:

| Site | Shell | Depth in r²SCAN (eV) | Depth in LAK (eV) |
| --- | --- | --- | --- |
| Y1 | 3d | 157.562 | 160.988 |

Its holes are made in a supercell of 32 atoms, in which a hole's images lie at least 11.3 Å away. It has no gap, so the electron stays in the cell, at the Fermi level.

A hole in Y1's 3d shell, on a 4×4×4 mesh. The settings with the hole are below, and then the last cycles without it and with it.

```
ENCUT = 450
LREAL = Auto
NBANDS = 191
ISMEAR = 0
SIGMA = 0.1
METAGGA = R2SCAN
ICORELEVEL = 2
CLNT = 1
CLN = 3
CLL = 2
CLZ = 1
NELECT = 353.0

       N       E                     dE             d eps       ncg     rms          rms(c)
DAV:   7    -0.648796846693E+03   -0.84165E-04   -0.93610E-04  8960   0.840E-02    0.169E-01
DAV:   8    -0.648796876061E+03   -0.29368E-04   -0.25610E-04  6624   0.342E-02
   1 F= -.64879688E+03 E0= -.64865061E+03  d E =-.292527E+00
the core state eigenenergies are
   1-  1s -16945.0414  2s  -2333.9925  2p  -2082.1249  3s   -374.6044  3p   -291.6101
       3d   -154.5857

       N       E                     dE             d eps       ncg     rms          rms(c)
DAV:  15    -0.794078426404E+03   -0.16201E-05   -0.53512E-04  6400   0.374E-02    0.111E-01
DAV:  16    -0.794078424151E+03    0.22528E-05   -0.55146E-05  4808   0.185E-02
   1 F= -.79407842E+03 E0= -.79393293E+03  d E =-.290979E+00
```

VASP's list of core levels for the supercell without the hole has it at -154.5857 eV, and that run has its Fermi level at 2.9863 eV. So the hole adds (-793.933) − (-648.651) + (-154.586) − (2.986) = -302.854 eV to the level's depth.

| Site | Depth (eV) | Hole taken from | What it adds (eV) | Sum (eV) |
| --- | --- | --- | --- | --- |
| Y1 | 157.562 | Y1 | -302.854 | -145.292 |

## Sr, a competing phase

Within 0.02 Å its space group is Fm-3m, and its cell of 1 atom has these vectors in Å, which fix x, y and z: a₁ = (0.0000, 3.0277, 3.0277); a₂ = (3.0277, 0.0000, 3.0277); a₃ = (3.0277, 3.0277, 0.0000). Each atom's number in VASP's tables for this cell (a supercell has its own), its site and its fractional coordinates are:

```
  1 Sr1   0.00000 0.00000 0.00000
```

| Site | Atoms in the cell | Neighbours (within 1.2 times either atom's nearest, as they are or scaled by covalent radii, with no atom but hydrogen between; a cation among anions lists only those) |
| --- | --- | --- |
| Sr1 | 1 | 12 Sr at 4.28 Å |

The ground state in r²SCAN, on a 10×10×10 mesh, where the Fermi level is at 2.5375 eV. Its core levels, by atom, are:

```
       N       E                     dE             d eps       ncg     rms          rms(c)
DAV:   9    -0.198117830249E+02   -0.54745E-07   -0.28125E-08   920   0.117E-03
   1 F= -.19811783E+02 E0= -.19807488E+02  d E =-.858907E-02

the core state eigenenergies are
   1-  1s -16013.9751  2s  -2180.8562  2p  -1942.0546  3s   -340.3121  3p   -261.9636
       3d   -132.2208
```

The ground state in LAK, on a 10×10×10 mesh, where the Fermi level is at 2.5269 eV. Its core levels, by atom, are:

```
       N       E                     dE             d eps       ncg     rms          rms(c)
DAV:  20     0.150942517637E+02   -0.47819E-07   -0.28502E-08   832   0.171E-03
   1 F= 0.15094252E+02 E0= 0.15097750E+02  d E =-.699593E-02

the core state eigenenergies are
   1-  1s -16030.3318  2s  -2189.3466  2p  -1951.4543  3s   -344.2024  3p   -265.6409
       3d   -135.4107
```

A level's depth is the Fermi level less its own energy:

| Site | Shell | Depth in r²SCAN (eV) | Depth in LAK (eV) |
| --- | --- | --- | --- |
| Sr1 | 3d | 134.758 | 137.938 |

Its holes are made in a supercell of 27 atoms, in which a hole's images lie at least 12.8 Å away. It has no gap, so the electron stays in the cell, at the Fermi level.

A hole in Sr1's 3d shell, on a 3×3×3 mesh. The settings with the hole are below, and then the last cycles without it and with it.

```
ENCUT = 450
LREAL = Auto
NBANDS = 148
ISMEAR = 0
SIGMA = 0.1
METAGGA = R2SCAN
ICORELEVEL = 2
CLNT = 1
CLN = 3
CLL = 2
CLZ = 1
NELECT = 271.0

       N       E                     dE             d eps       ncg     rms          rms(c)
DAV:   7    -0.412367597677E+03   -0.55138E-04   -0.58243E-05  1392   0.186E-02    0.373E-02
DAV:   8    -0.412367623882E+03   -0.26205E-04   -0.18197E-05  1136   0.131E-02
   1 F= -.41236762E+03 E0= -.41225510E+03  d E =-.225049E+00
the core state eigenenergies are
   1-  1s -16014.8895  2s  -2181.7685  2p  -1942.9671  3s   -341.2218  3p   -262.8733
       3d   -133.1304

       N       E                     dE             d eps       ncg     rms          rms(c)
DAV:  12    -0.533130594046E+03    0.13997E-05   -0.29134E-04  1680   0.492E-02    0.313E-01
DAV:  13    -0.533130586603E+03    0.74435E-05   -0.71650E-05  1288   0.225E-02
   1 F= -.53313059E+03 E0= -.53302535E+03  d E =-.210470E+00
```

VASP's list of core levels for the supercell without the hole has it at -133.1304 eV, and that run has its Fermi level at 1.5931 eV. So the hole adds (-533.025) − (-412.255) + (-133.130) − (1.593) = -255.494 eV to the level's depth.

| Site | Depth (eV) | Hole taken from | What it adds (eV) | Sum (eV) |
| --- | --- | --- | --- | --- |
| Sr1 | 134.758 | Sr1 | -255.494 | -120.735 |

## Shifts

The mean of Al's sums in Y2Al, weighted by atoms, is -2.889 eV. So Al1's line lies at -2.789 − (-2.889) = +0.10 eV from it. The column without the hole is the same difference of the depths alone, and the error bar is how much that changes in LAK.

| Element | Reference | Mean of its sums (eV) |
| --- | --- | --- |
| Al | Y2Al | -2.889 |
| Sr | Sr | -120.735 |

| Line | Phase | Site | Atoms | Reference | Shift (eV) | That shell's level, without the hole (eV) | Own hole |
| --- | --- | --- | --- | --- | --- | --- | --- |
| Al 2p | F1-1 | Al1 | 2 | Y2Al | +0.10 ± <0.01 | +0.16 | yes |
| Al 2p | F1-1 | Al2 | 2 | Y2Al | +0.10 ± 0.01 | +0.17 | no |
| Sr 3d | F1-1 | Sr1 | 2 | Sr | -0.82 ± 0.10 | -0.72 | no |
| Sr 3d | F1-1 | Sr2 | 1 | Sr | -0.37 ± 0.06 | -0.27 | yes |

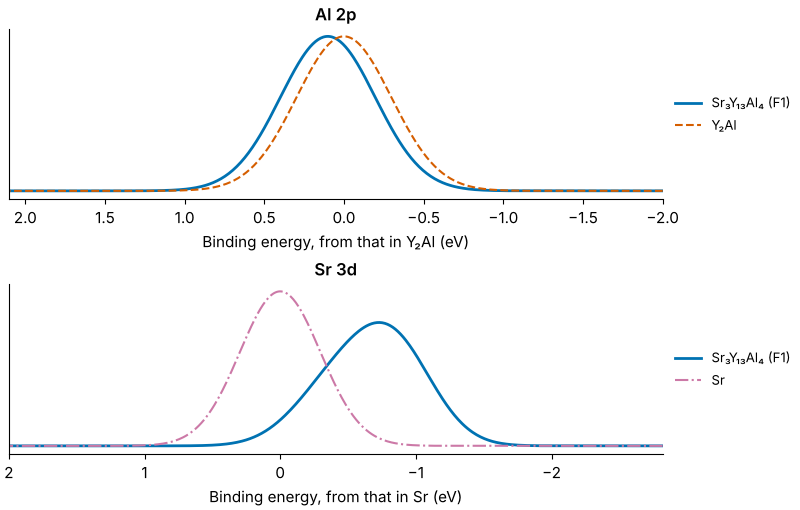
The core-level photoemission lines of Sr3Y13Al4 (F1) and of its competing phases, with a core hole, in r²SCAN. Each crystal's energies are counted from its own valence top, or Fermi level if it has no gap, so unless both are metals, an offset between two crystals' lines includes the difference between those zeros. Each panel's zero is the mean line of the phase that its axis names. Lines are drawn 0.7 eV wide, without spin–orbit partners or satellites.

## Wall times

Each is the whole time from the start to the converged result. Like runs can differ several times over from one machine to another.

```
VASP, r²SCAN, core levels, Sr3Y13Al4 (F1-1), 20 atoms, 500 eV, 9×6×2 k-points: 25.5 min on 16 virtual CPU cores (AMD EPYC)
VASP, LAK, core levels, Sr3Y13Al4 (F1-1), 20 atoms, 500 eV, 9×6×2 k-points: 49.3 min on 16 virtual CPU cores (AMD EPYC)
VASP, r²SCAN, ground state and a hole in Al1's 2p, Sr3Y13Al4 (F1-1), 100 atoms, 450 eV, 3×3×2 k-points: 236.8 min on 16 virtual CPU cores (AMD EPYC)
VASP, r²SCAN, ground state and a hole in Sr2's 3d, Sr3Y13Al4 (F1-1), 100 atoms, 450 eV, 3×3×2 k-points: 189.2 min on 16 virtual CPU cores (AMD EPYC)
VASP, r²SCAN, ground state and a hole in Y6's 3d, Sr3Y13Al4 (F1-1), 100 atoms, 450 eV, 3×3×2 k-points: 179.5 min on 16 virtual CPU cores (AMD EPYC)
VASP, r²SCAN, core levels, Y2Al, 12 atoms, 500 eV, 7×5×4 k-points: 1.0 min on 16 virtual CPU cores (AMD EPYC)
VASP, LAK, core levels, Y2Al, 12 atoms, 500 eV, 7×5×4 k-points: 1.2 min on 16 virtual CPU cores (AMD EPYC)
VASP, r²SCAN, ground state and a hole in Al1's 2p, Y2Al, 48 atoms, 450 eV, 4×4×3 k-points: 36.4 min on 16 virtual CPU cores (AMD EPYC)
VASP, r²SCAN, ground state and a hole in Y2's 3d, Y2Al, 48 atoms, 450 eV, 4×4×3 k-points: 21.6 min on 16 virtual CPU cores (AMD EPYC)
VASP, r²SCAN, core levels, Y, 2 atoms, 500 eV, 10×10×6 k-points: 0.32 min on 16 virtual CPU cores (AMD EPYC)
VASP, LAK, core levels, Y, 2 atoms, 500 eV, 10×10×6 k-points: 0.53 min on 16 virtual CPU cores (AMD EPYC)
VASP, r²SCAN, ground state and a hole in Y1's 3d, Y, 32 atoms, 450 eV, 4×4×4 k-points: 11.4 min on 16 virtual CPU cores (AMD EPYC)
VASP, r²SCAN, core levels, Sr, 1 atoms, 500 eV, 10×10×10 k-points: 0.17 min on 16 virtual CPU cores (AMD EPYC)
VASP, LAK, core levels, Sr, 1 atoms, 500 eV, 10×10×10 k-points: 0.27 min on 16 virtual CPU cores (AMD EPYC)
VASP, r²SCAN, ground state and a hole in Sr1's 3d, Sr, 27 atoms, 450 eV, 3×3×3 k-points: 3.4 min on 16 virtual CPU cores (AMD EPYC)
```
